# Powder patterns and thermal motion: Ca2Sn5I2O6, polymorph S1

DFT here is VASP in r²SCAN+rVV10.

The nominal charges in Ca2Sn5I2O6 are Ca +2, Sn +2, I -1 and O -2.

The phonons here are calculated in the learned interatomic potential that was used for the structure search.

A powder pattern is how a laboratory would recognise the phase. The lines' places follow from the cell by Bragg's law, λ = 2d sin θ, and their strengths from the structure factor F = Σ f·exp(−2π² g·U·g)·exp(2πi g·r), summed over the atoms. Here g is the reciprocal vector of length 1/d, r an atom's place, U its tensor of mean square displacements, and f its scattering strength. For X-rays f starts at the atomic number and falls with sin θ/λ, and for neutrons it's a fixed length, which doesn't grow with the atomic number. Both come from standard tables for neutral, natural atoms. The wavelength is set to λ = 1.5406 Å (copper Kα₁) throughout.

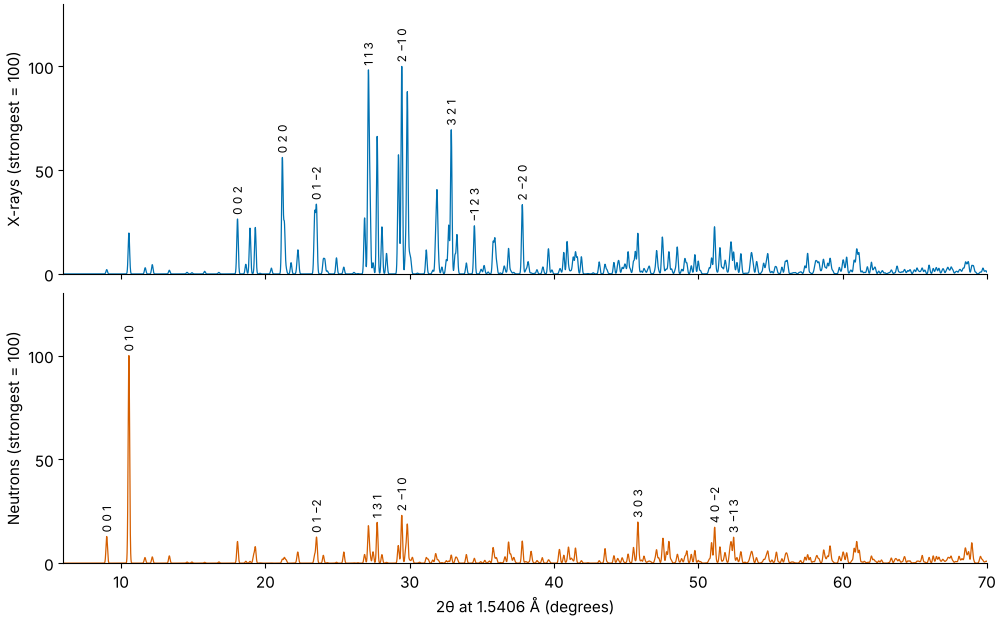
The calculated powder pattern of S1, for X-rays (top) and neutrons (bottom). Lines are given a full width of 0.12°, and some strong peaks are labelled, in the conventional cell of S1, by the reflection that adds the most at their top.

## Polymorph S1

DFT's static cell, in P-1, has a = 8.302, b = 9.595 and c = 10.297 Å, with α = 71.3°, β = 83.7° and γ = 65.5°. The thermal strain comes from the learned potential's phonons in twelve strained cells. To first order it is the elastic compliance times Σ E·γ/V, where E is a mode's energy with its zero-point part, γ its Grüneisen tensor and V the volume. At 300 K that gives 0.53%, 0.48% and 0.31% along a, b and c. The cell then has a = 8.345, b = 9.642 and c = 10.330 Å, with α = 71.8°, β = 83.7° and γ = 65.5°, which is 1.6% larger in volume. The fractional coordinates are left as DFT's.

### Thermal motion

An atom of mass m has U = Σ E·e·e*/(m·ω²), averaged over the mesh's wave vectors and summed over the branches, where E is a mode's energy with its zero-point part and e the atom's part of its eigenvector. These come from the learned potential's harmonic phonons, on a mesh of 10×8×8. A finite mesh misses a little of the longest waves' motion. At 300 K the distinct sites have the following, in Å², with B = 8π²U for the mean.

| Element and Wyckoff letter | x | y | z | Least U | Middle | Greatest | Mean U | B |
| --- | --- | --- | --- | --- | --- | --- | --- | --- |
| O i | 0.1250 | 0.0183 | 0.1729 | 0.0084 | 0.0140 | 0.0232 | 0.0152 | 1.20 |
| O i | 0.0157 | 0.8398 | 0.6124 | 0.0104 | 0.0133 | 0.0211 | 0.0149 | 1.18 |
| O i | 0.6675 | 0.1225 | 0.3531 | 0.0092 | 0.0141 | 0.0210 | 0.0148 | 1.17 |
| O i | 0.2652 | 0.7717 | 0.4156 | 0.0115 | 0.0158 | 0.0284 | 0.0186 | 1.47 |
| O i | 0.3839 | 0.0537 | 0.2869 | 0.0083 | 0.0142 | 0.0230 | 0.0152 | 1.20 |
| O i | 0.2108 | 0.0580 | 0.8387 | 0.0108 | 0.0177 | 0.0267 | 0.0184 | 1.45 |
| Ca i | 0.9649 | 0.9262 | 0.3707 | 0.0089 | 0.0128 | 0.0187 | 0.0135 | 1.06 |
| Ca f | 0.5000 | 0.0000 | 0.5000 | 0.0099 | 0.0119 | 0.0206 | 0.0141 | 1.11 |
| Ca a | 0.0000 | 0.0000 | 0.0000 | 0.0083 | 0.0106 | 0.0199 | 0.0129 | 1.02 |
| Sn i | 0.3799 | 0.8470 | 0.2422 | 0.0084 | 0.0126 | 0.0250 | 0.0153 | 1.21 |
| Sn i | 0.2912 | 0.6820 | 0.6235 | 0.0128 | 0.0147 | 0.0155 | 0.0143 | 1.13 |
| Sn i | 0.1151 | 0.2253 | 0.2112 | 0.0097 | 0.0142 | 0.0203 | 0.0147 | 1.16 |
| Sn i | 0.2072 | 0.2778 | 0.8284 | 0.0153 | 0.0194 | 0.0325 | 0.0224 | 1.77 |
| Sn i | 0.4359 | 0.8442 | 0.8359 | 0.0098 | 0.0128 | 0.0206 | 0.0144 | 1.14 |
| I i | 0.2340 | 0.3392 | 0.5202 | 0.0176 | 0.0227 | 0.0250 | 0.0218 | 1.72 |
| I i | 0.2122 | 0.6280 | 0.1202 | 0.0182 | 0.0199 | 0.0484 | 0.0288 | 2.28 |

| T (K) | Mean U of O | Mean U of Ca | Mean U of Sn | Mean U of I |
| --- | --- | --- | --- | --- |
| 0 | 0.0038 | 0.0025 | 0.0018 | 0.0025 |
| 100 | 0.0069 | 0.0053 | 0.0057 | 0.0087 |
| 200 | 0.0114 | 0.0093 | 0.0109 | 0.0170 |
| 300 | 0.0162 | 0.0135 | 0.0162 | 0.0253 |
| 400 | 0.0211 | 0.0178 | 0.0216 | 0.0337 |
| 600 | 0.0312 | 0.0265 | 0.0323 | 0.0504 |
| 900 | 0.0464 | 0.0396 | 0.0484 | 0.0756 |

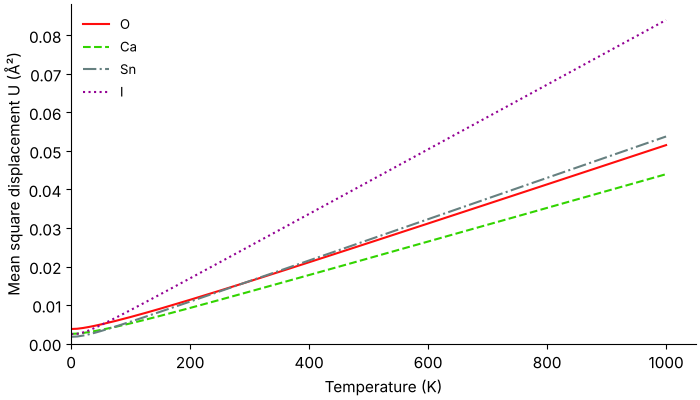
The harmonic mean square displacement along one direction in S1, averaged over directions and over each element's atoms. What remains at 0 K is zero-point motion.

### The strongest X-ray line, worked through

For 2 −1 0, d = 3.0300 Å, so 2θ = 29.45° and sin θ/λ = 0.1650 per Å. Each element's sum is over its atoms in the calculated cell of 30, and holds their phases and thermal factors.

| Element | f (electrons) | Sum, real part | Imaginary part |
| --- | --- | --- | --- |
| O | 6.22 | −0.216 | 0.000 |
| Ca | 15.28 | 3.877 | 0.000 |
| Sn | 42.39 | 8.304 | 0.000 |
| I | 44.66 | 1.879 | 0.000 |

Adding f times each sum gives |F| = 493.8 electrons. The line's strength is |F|² times the number of equivalent reflections, 2, times the Lorentz and polarisation factor (1 + cos²2θ)/(sin²θ·cos θ) = 28.1. Neutrons have the same form without the factor 1 + cos²2θ.

### Lines

From 2θ = 3.1° to 70°, 317 distinct reflections reach 1% of the strongest for X-rays or for neutrons. These are the 150 strongest. Reflections that overlap are listed apart.

| h k l | d (Å) | 2θ (°) | Equivalents | X-ray F (electrons) | X-ray strength (strongest = 100) | Neutron F (fm) | Neutron strength (strongest = 100) |
| --- | --- | --- | --- | --- | --- | --- | --- |
| 0 0 1 | 9.8093 | 9.01 | 2 | 21.5 | 2.2 | 19.2 | 12.9 |
| 0 1 0 | 8.3831 | 10.54 | 2 | 77.6 | 20.5 | 62.6 | 100.0 |
| 0 1 1 | 7.5734 | 11.68 | 2 | 33.0 | 3.0 | 7.7 | 1.2 |
| 1 1 0 | 7.2698 | 12.16 | 2 | 42.8 | 4.7 | 12.5 | 3.0 |
| 1 1 1 | 6.6288 | 13.35 | 2 | 29.6 | 1.9 | 14.8 | 3.5 |
| 0 0 2 | 4.9047 | 18.07 | 2 | 153.9 | 27.0 | 33.4 | 9.9 |
| 1 −1 0 | 4.7550 | 18.65 | 2 | 67.4 | 4.8 | 10.4 | 0.9 |
| 1 2 1 | 4.6826 | 18.94 | 2 | 149.1 | 23.0 | 10.3 | 0.9 |
| −1 1 1 | 4.6223 | 19.19 | 2 | 13.4 | 0.2 | 22.0 | 3.8 |
| 1 1 2 | 4.5941 | 19.30 | 2 | 153.1 | 23.3 | 31.5 | 7.7 |
| 0 2 1 | 4.3463 | 20.42 | 2 | 57.4 | 2.9 | 3.1 | 0.1 |
| 0 2 0 | 4.1916 | 21.18 | 2 | 265.4 | 57.8 | 17.0 | 1.9 |
| 1 0 −2 | 4.1647 | 21.32 | 2 | 174.9 | 24.8 | 20.4 | 2.7 |
| 1 0 2 | 4.0764 | 21.78 | 2 | 85.6 | 5.7 | 1.6 | 0.0 |
| 2 1 1 | 3.9913 | 22.26 | 2 | 109.6 | 8.9 | 27.8 | 4.5 |
| 1 2 2 | 3.9828 | 22.30 | 2 | 65.8 | 3.2 | 6.9 | 0.3 |
| 2 0 0 | 3.7964 | 23.41 | 2 | 199.7 | 26.6 | 26.3 | 3.7 |
| 0 2 2 | 3.7867 | 23.47 | 2 | 102.6 | 7.0 | 8.8 | 0.4 |
| 0 1 −2 | 3.7750 | 23.55 | 2 | 217.3 | 31.1 | 48.3 | 12.3 |
| 2 2 1 | 3.7020 | 24.02 | 2 | 103.6 | 6.8 | 27.2 | 3.8 |
| 1 1 −2 | 3.6860 | 24.13 | 2 | 102.8 | 6.6 | 1.8 | 0.0 |
| 2 0 −1 | 3.5689 | 24.93 | 2 | 117.6 | 8.1 | 9.6 | 0.4 |
| 0 2 −1 | 3.4989 | 25.44 | 2 | 78.1 | 3.4 | 34.4 | 5.4 |
| 2 2 2 | 3.3144 | 26.88 | 2 | 237.6 | 28.1 | 32.0 | 4.2 |
| 1 1 3 | 3.2829 | 27.14 | 2 | 448.9 | 98.4 | 66.3 | 17.6 |
| 0 0 3 | 3.2698 | 27.25 | 2 | 286.2 | 39.6 | 32.6 | 4.2 |
| −1 2 1 | 3.2451 | 27.46 | 2 | 108.6 | 5.6 | 37.4 | 5.5 |
| 1 3 1 | 3.2123 | 27.75 | 2 | 385.0 | 69.0 | 71.4 | 19.6 |
| 2 2 −1 | 3.1752 | 28.08 | 2 | 227.4 | 23.5 | 33.1 | 4.1 |
| 1 −1 2 | 3.1398 | 28.40 | 2 | 138.3 | 8.5 | 8.9 | 0.3 |
| 1 3 2 | 3.0548 | 29.21 | 2 | 295.8 | 36.5 | 47.7 | 7.9 |
| 1 3 0 | 3.0507 | 29.25 | 2 | 250.4 | 26.1 | 14.4 | 0.7 |
| 2 −1 0 | 3.0300 | 29.45 | 2 | 493.8 | 100.0 | 78.6 | 21.2 |
| 1 0 −3 | 3.0291 | 29.46 | 2 | 101.4 | 4.2 | 21.3 | 1.6 |
| −2 1 1 | 3.0034 | 29.72 | 2 | 175.7 | 12.4 | 42.7 | 6.1 |
| 2 3 1 | 2.9932 | 29.83 | 2 | 89.7 | 3.2 | 14.4 | 0.7 |
| 2 1 −2 | 2.9918 | 29.84 | 2 | 467.8 | 87.3 | 72.7 | 17.7 |
| 1 0 3 | 2.9778 | 29.98 | 2 | 146.4 | 8.5 | 20.0 | 1.3 |
| 2 0 2 | 2.9686 | 30.08 | 2 | 128.2 | 6.4 | 15.6 | 0.8 |
| 2 3 0 | 2.8686 | 31.15 | 2 | 181.9 | 12.0 | 29.3 | 2.6 |
| 0 3 2 | 2.8115 | 31.80 | 2 | 213.5 | 15.8 | 38.8 | 4.5 |
| 0 2 −2 | 2.8035 | 31.90 | 2 | 327.0 | 36.9 | 15.2 | 0.7 |
| 2 −1 1 | 2.7977 | 31.96 | 2 | 116.5 | 4.7 | 16.6 | 0.8 |
| 0 3 0 | 2.7944 | 32.00 | 2 | 104.3 | 3.7 | 15.7 | 0.7 |
| 2 2 3 | 2.7748 | 32.24 | 2 | 100.9 | 3.4 | 9.3 | 0.3 |
| 3 1 0 | 2.7485 | 32.55 | 2 | 123.5 | 5.0 | 15.6 | 0.7 |
| −2 1 2 | 2.7360 | 32.70 | 2 | 272.3 | 24.3 | 18.7 | 1.0 |
| 3 2 1 | 2.7215 | 32.88 | 2 | 472.8 | 72.3 | 37.4 | 3.9 |
| 3 2 0 | 2.7007 | 33.14 | 2 | 169.9 | 9.2 | 10.5 | 0.3 |
| 1 3 3 | 2.6900 | 33.28 | 2 | 247.5 | 19.3 | 26.1 | 1.9 |
| 2 2 −2 | 2.6400 | 33.93 | 2 | 134.9 | 5.5 | 39.6 | 4.1 |
| −1 2 3 | 2.5986 | 34.49 | 2 | 283.3 | 23.4 | 2.5 | 0.0 |
| 3 2 2 | 2.5506 | 35.16 | 2 | 117.0 | 3.8 | 2.6 | 0.0 |
| 1 1 4 | 2.5080 | 35.77 | 2 | 162.4 | 7.1 | 39.3 | 3.7 |
| 2 0 −3 | 2.5068 | 35.79 | 2 | 174.9 | 8.2 | 39.4 | 3.7 |
| 0 3 −1 | 2.4999 | 35.89 | 2 | 173.9 | 8.1 | 4.2 | 0.0 |
| 1 2 4 | 2.4979 | 35.92 | 2 | 172.8 | 8.0 | 9.0 | 0.2 |
| 1 −1 3 | 2.4906 | 36.03 | 2 | 125.1 | 4.1 | 18.0 | 0.8 |
| 0 2 4 | 2.4566 | 36.55 | 2 | 116.9 | 3.5 | 13.7 | 0.4 |
| 3 0 1 | 2.4369 | 36.85 | 2 | 224.9 | 12.8 | 66.7 | 10.1 |
| 2 1 −3 | 2.4281 | 36.99 | 2 | 76.0 | 1.4 | 41.4 | 3.9 |
| 1 4 1 | 2.3791 | 37.78 | 2 | 191.6 | 8.8 | 35.9 | 2.8 |
| 2 −2 0 | 2.3775 | 37.81 | 2 | 286.8 | 19.6 | 57.7 | 7.2 |
| −2 1 3 | 2.3762 | 37.83 | 2 | 184.9 | 8.1 | 22.0 | 1.0 |
| −1 3 2 | 2.3534 | 38.21 | 2 | 154.1 | 5.5 | 1.6 | 0.0 |
| 2 4 2 | 2.3413 | 38.42 | 2 | 49.7 | 0.6 | 51.7 | 5.6 |
| 1 3 4 | 2.2941 | 39.24 | 2 | 119.7 | 3.1 | 11.7 | 0.3 |
| 0 2 −3 | 2.2729 | 39.62 | 2 | 222.3 | 10.6 | 21.3 | 0.9 |
| 2 1 4 | 2.2311 | 40.39 | 2 | 91.2 | 1.7 | 51.8 | 5.2 |
| 3 2 −2 | 2.2160 | 40.68 | 2 | 198.0 | 7.9 | 39.0 | 2.9 |
| −1 2 4 | 2.2042 | 40.91 | 2 | 283.1 | 16.0 | 20.9 | 0.8 |
| 2 3 4 | 2.2000 | 40.99 | 2 | 3.2 | 0.0 | 41.7 | 3.2 |
| 2 4 3 | 2.1985 | 41.02 | 2 | 117.0 | 2.7 | 50.1 | 4.7 |
| 3 1 3 | 2.1820 | 41.34 | 2 | 187.7 | 6.9 | 7.5 | 0.1 |
| 1 1 −4 | 2.1748 | 41.49 | 2 | 211.1 | 8.6 | 58.8 | 6.3 |
| 0 3 −2 | 2.1680 | 41.62 | 2 | 203.5 | 8.0 | 5.8 | 0.1 |
| 3 4 1 | 2.1543 | 41.90 | 2 | 213.6 | 8.7 | 25.7 | 1.2 |
| 2 −1 3 | 2.0952 | 43.14 | 2 | 153.4 | 4.2 | 6.7 | 0.1 |
| 0 1 5 | 2.0493 | 44.16 | 2 | 182.0 | 5.6 | 46.3 | 3.5 |
| 1 −1 4 | 2.0337 | 44.51 | 2 | 148.2 | 3.6 | 7.9 | 0.1 |
| 3 0 −3 | 2.0246 | 44.73 | 2 | 134.2 | 3.0 | 39.6 | 2.5 |
| 1 1 5 | 2.0164 | 44.92 | 2 | 165.6 | 4.5 | 8.3 | 0.1 |
| 2 1 −4 | 2.0069 | 45.14 | 2 | 261.5 | 11.0 | 50.9 | 4.1 |
| 2 4 4 | 1.9914 | 45.51 | 2 | 193.9 | 5.9 | 69.6 | 7.5 |
| 3 2 4 | 1.9863 | 45.64 | 2 | 229.4 | 8.2 | 18.8 | 0.5 |
| 4 3 0 | 1.9852 | 45.66 | 2 | 141.8 | 3.1 | 15.2 | 0.4 |
| 3 0 3 | 1.9790 | 45.81 | 2 | 345.9 | 18.6 | 111.6 | 19.2 |
| 0 0 5 | 1.9619 | 46.24 | 2 | 130.2 | 2.6 | 46.6 | 3.3 |
| 1 3 −3 | 1.9471 | 46.61 | 2 | 158.0 | 3.7 | 24.8 | 0.9 |
| 3 4 −1 | 1.9274 | 47.11 | 2 | 258.1 | 9.7 | 64.4 | 6.1 |
| 2 −3 0 | 1.9126 | 47.50 | 2 | 307.8 | 13.5 | 42.3 | 2.6 |
| 1 0 −5 | 1.9104 | 47.56 | 2 | 170.0 | 4.1 | 77.7 | 8.7 |
| −1 4 1 | 1.9012 | 47.80 | 2 | 98.3 | 1.4 | 60.5 | 5.2 |
| −1 4 2 | 1.8951 | 47.97 | 2 | 272.5 | 10.4 | 84.9 | 10.3 |
| −1 2 5 | 1.8753 | 48.51 | 2 | 171.4 | 4.0 | 23.7 | 0.8 |
| 1 5 1 | 1.8735 | 48.56 | 2 | 277.7 | 10.5 | 47.4 | 3.1 |
| 3 4 4 | 1.8544 | 49.09 | 2 | 196.1 | 5.1 | 41.2 | 2.3 |
| 4 1 −2 | 1.8505 | 49.20 | 2 | 72.7 | 0.7 | 50.2 | 3.4 |
| 1 4 −2 | 1.8499 | 49.21 | 2 | 158.4 | 3.3 | 15.6 | 0.3 |
| 1 −4 0 | 1.8392 | 49.52 | 2 | 177.2 | 4.1 | 53.4 | 3.8 |
| −2 3 3 | 1.8305 | 49.77 | 2 | 150.9 | 2.9 | 35.0 | 1.6 |
| −1 4 3 | 1.8226 | 50.00 | 2 | 225.3 | 6.5 | 31.6 | 1.3 |
| 1 1 −5 | 1.7917 | 50.93 | 2 | 255.6 | 8.0 | 87.5 | 9.8 |
| 3 5 3 | 1.7861 | 51.10 | 2 | 260.5 | 8.2 | 53.2 | 3.6 |
| 1 4 5 | 1.7856 | 51.11 | 2 | 167.7 | 3.4 | 32.7 | 1.4 |
| 4 0 −2 | 1.7844 | 51.15 | 2 | 348.2 | 14.7 | 103.2 | 13.6 |
| 2 4 5 | 1.7727 | 51.51 | 2 | 318.2 | 12.0 | 75.3 | 7.2 |
| 3 5 0 | 1.7621 | 51.84 | 2 | 202.8 | 4.8 | 58.9 | 4.3 |
| 3 3 −3 | 1.7600 | 51.91 | 2 | 169.7 | 3.4 | 25.6 | 0.8 |
| 1 −2 4 | 1.7518 | 52.17 | 2 | 174.9 | 3.5 | 45.7 | 2.6 |
| 2 5 4 | 1.7510 | 52.20 | 2 | 125.9 | 1.8 | 48.6 | 2.9 |
| 3 4 −2 | 1.7482 | 52.29 | 2 | 325.3 | 12.2 | 83.4 | 8.6 |
| 3 −1 3 | 1.7432 | 52.45 | 2 | 304.6 | 10.6 | 100.1 | 12.3 |
| 3 3 5 | 1.7361 | 52.68 | 2 | 208.0 | 4.9 | 45.2 | 2.5 |
| 1 5 4 | 1.7280 | 52.94 | 2 | 258.7 | 7.5 | 56.5 | 3.8 |
| 2 0 5 | 1.7264 | 53.00 | 2 | 165.4 | 3.0 | 37.3 | 1.7 |
| −4 1 1 | 1.7073 | 53.64 | 2 | 191.3 | 4.0 | 36.6 | 1.6 |
| 4 3 4 | 1.7053 | 53.71 | 2 | 243.3 | 6.4 | 57.1 | 3.8 |
| 2 1 −5 | 1.6958 | 54.03 | 2 | 211.6 | 4.8 | 46.4 | 2.5 |
| 1 1 6 | 1.6814 | 54.53 | 2 | 222.0 | 5.1 | 37.6 | 1.6 |
| 1 3 6 | 1.6760 | 54.72 | 2 | 199.1 | 4.1 | 50.0 | 2.9 |
| 4 5 1 | 1.6732 | 54.82 | 2 | 290.4 | 8.7 | 65.5 | 4.9 |
| −4 1 2 | 1.6563 | 55.43 | 2 | 162.7 | 2.7 | 61.8 | 4.3 |
| 2 3 −4 | 1.6462 | 55.80 | 2 | 184.7 | 3.4 | 43.9 | 2.1 |
| 2 4 −3 | 1.6400 | 56.03 | 2 | 198.4 | 3.9 | 36.7 | 1.5 |
| 4 5 3 | 1.6363 | 56.17 | 2 | 214.3 | 4.5 | 38.1 | 1.6 |
| 0 2 −5 | 1.6042 | 57.40 | 2 | 182.8 | 3.1 | 45.9 | 2.2 |
| 5 1 1 | 1.5993 | 57.59 | 2 | 321.9 | 9.6 | 61.1 | 3.9 |
| 2 6 3 | 1.5856 | 58.13 | 2 | 208.9 | 3.9 | 22.3 | 0.5 |
| 5 1 −1 | 1.5831 | 58.23 | 2 | 210.5 | 4.0 | 51.2 | 2.7 |
| 5 3 −1 | 1.5798 | 58.37 | 2 | 240.3 | 5.2 | 40.9 | 1.7 |
| 4 3 −3 | 1.5725 | 58.66 | 2 | 184.8 | 3.0 | 16.3 | 0.3 |
| −1 5 2 | 1.5718 | 58.69 | 2 | 220.0 | 4.3 | 74.2 | 5.6 |
| 5 4 0 | 1.5651 | 58.97 | 2 | 215.5 | 4.1 | 50.8 | 2.6 |
| −1 5 1 | 1.5614 | 59.12 | 2 | 244.1 | 5.2 | 74.8 | 5.7 |
| 1 5 −2 | 1.5394 | 60.05 | 2 | 227.8 | 4.4 | 57.6 | 3.3 |
| 5 4 3 | 1.5339 | 60.29 | 2 | 302.9 | 7.6 | 69.6 | 4.8 |
| 0 1 −6 | 1.5224 | 60.79 | 2 | 161.4 | 2.1 | 56.1 | 3.1 |
| 4 0 −4 | 1.5184 | 60.97 | 2 | 253.1 | 5.2 | 73.8 | 5.3 |
| 2 −3 3 | 1.5155 | 61.10 | 2 | 199.5 | 3.2 | 18.4 | 0.3 |
| 0 5 5 | 1.5147 | 61.14 | 2 | 232.9 | 4.4 | 49.5 | 2.4 |
| 1 −5 0 | 1.5138 | 61.17 | 2 | 171.9 | 2.4 | 56.7 | 3.1 |
| −4 2 2 | 1.5017 | 61.72 | 2 | 211.7 | 3.5 | 14.5 | 0.2 |
| 5 0 1 | 1.4954 | 62.01 | 2 | 229.4 | 4.1 | 54.3 | 2.8 |
| −3 3 4 | 1.4578 | 63.79 | 2 | 201.3 | 3.0 | 20.5 | 0.4 |
| −1 4 6 | 1.4235 | 65.52 | 2 | 194.1 | 2.6 | 63.1 | 3.5 |
| 2 −4 2 | 1.4144 | 66.00 | 2 | 251.0 | 4.3 | 55.3 | 2.6 |
| −1 2 7 | 1.4089 | 66.29 | 2 | 201.0 | 2.7 | 63.6 | 3.5 |
| 6 4 1 | 1.3686 | 68.50 | 2 | 224.3 | 3.2 | 74.9 | 4.6 |
| 5 4 5 | 1.3607 | 68.96 | 2 | 112.7 | 0.8 | 73.8 | 4.4 |

## Limits

Texture, absorption, anomalous scattering and diffuse scattering are left out. With the force constants interpolated between the supercell's own wave vectors, S1 has imaginary modes down to 0.22i THz, which are left out of any sum that meets them. At q = (0, −1/7, 0) in the conventional cell's reciprocal axes, interpolation gives 0.22i THz, and a supercell that holds that wave vector gives 0.18 THz. So that mode is an artefact of the interpolation. No separate long-range electric term is added to the phonons, so the splitting of longitudinal from transverse optical modes is missing at Γ and rough near it.

Further known sources of error: the mesh of k-points or wave vectors.
